# The orderings of K3AgSe2O6 on framework F2

The nominal charges in K3AgSe2O6 are K +1, Ag +1, Se +4 and O -2. This lists ways in which its elements can be arranged on one framework, each relaxed, atoms and cell together. These energies come from a learned interatomic potential, not from DFT, and are for static structures at zero pressure.

Framework F2 was taken from state S2. In its cell of 36 atoms, K and Ag share sites, which gives 220 arrangements. With the shared sites taken as alike it has space group P-1, and 2 symmetry operations map the cell on itself. Symmetry leaves 115 distinct ones, and all were relaxed. In 1 the atoms left the framework as they relaxed.

The mean cell, in Å and degrees: a 5.936, b 6.947, c 15.608, α 87.9, β 80.1, γ 88.5
Its other atoms, in fractional coordinates:
Se 0.898 0.688 0.223
Se 0.469 0.019 0.111
Se 0.204 0.664 0.553
Se 0.774 0.996 0.440
Se 0.567 0.675 0.886
Se 0.099 0.003 0.779
O 0.685 0.570 0.277
O 0.111 0.605 0.268
O 0.940 0.583 0.129
O 0.342 0.159 0.185
O 0.726 0.115 0.084
O 0.346 0.076 0.031
O 0.341 0.599 0.629
O 0.316 0.529 0.474
O 0.951 0.565 0.584
O 0.712 0.099 0.535
O 0.997 0.117 0.393
O 0.572 0.083 0.388
O 0.339 0.573 0.940
O 0.768 0.602 0.939
O 0.620 0.543 0.799
O 0.034 0.133 0.866
O 0.333 0.103 0.730
O 0.910 0.079 0.721
The shared sites:
1 0.020 0.851 0.997
2 0.470 0.505 0.107
3 0.024 0.347 0.001
4 0.893 0.206 0.223
5 0.335 0.844 0.331
6 0.777 0.478 0.443
7 0.334 0.346 0.332
8 0.198 0.180 0.556
9 0.649 0.832 0.667
10 0.099 0.481 0.779
11 0.643 0.334 0.664
12 0.569 0.196 0.885

Each line gives the elements on the shared sites in that order, the space group before relaxing if it isn't P1, the number of arrangements that symmetry makes the same as this one, the relaxed volume in Å³/atom, and the energy in meV per atom above the lowest state of K3AgSe2O6 that the search found. These are the 100 lowest of the 115, in no order.

K K K K K K Ag K K K Ag Ag, ×2, 17.42, +19.2
K K Ag K K K K Ag K K K Ag, ×2, 17.48, +15.7
K K K K K K K K Ag Ag Ag K, ×2, 17.31, +12.1
K Ag K Ag K K K K K K K Ag, ×2, 18.08, +13.8
K K K K Ag Ag Ag K K K K K, ×2, 17.68, +9.4
K K K K Ag K K K K K Ag Ag, ×2, 17.46, +15.7
K K K Ag Ag K K K K K K Ag, ×2, 17.71, +9.1
K Ag K K K Ag Ag K K K K K, ×2, 17.60, +18.9
K Ag K K K K K K K K Ag Ag, ×2, 17.66, +18.1
K Ag K K Ag Ag K K K K K K, ×2, 17.82, +11.2
K K K Ag K K Ag K K K K Ag, ×2, 17.45, +15.4
K Ag K K Ag K K K Ag K K K, ×2, 17.64, +9.8
K K K Ag K K K K Ag K Ag K, ×2, 17.27, +13.9
K Ag K K K K K K K Ag K Ag, ×2, 18.05, +13.8
K Ag K K K K Ag K Ag K K K, ×2, 17.70, +18.9
K K K K K K Ag K K Ag K Ag, P-1, ×1, 17.83, +17.4
K K K K Ag K Ag K Ag K K K, ×2, 17.36, +12.9
K K K K Ag K K K K Ag K Ag, P-1, ×1, 17.82, +13.4
Ag K K K K Ag K K Ag K K K, ×2, 17.54, +13.7
K K Ag K Ag Ag K K K K K K, ×2, 17.62, +12.1
K K K K Ag K K Ag K K K Ag, ×2, 17.64, +11.2
K K K K K K Ag Ag K K K Ag, ×2, 17.49, +16.9
K K Ag K K K K K K K Ag Ag, ×2, 17.43, +18.0
K K K K K Ag K Ag K K Ag K, ×2, 17.63, +17.9
K K Ag K K Ag Ag K K K K K, ×2, 17.58, +17.7
K K Ag Ag K K K K K K K Ag, ×2, 17.51, +14.4
K Ag K K K K K Ag K K K Ag, ×2, 17.78, +17.6
K Ag Ag K K K K K Ag K K K, ×2, 17.66, +17.7
K K K Ag K K K Ag Ag K K K, ×2, 17.63, +10.6
K K K K K K K Ag Ag K Ag K, ×2, 17.27, +12.1
K K Ag K K K K K K Ag K Ag, ×2, 17.80, +16.6
K K Ag K Ag K K K Ag K K K, ×2, 17.44, +15.5
K Ag Ag K Ag K K K K K K K, ×2, 18.03, +16.4, left the framework
Ag Ag K K K K K K Ag K K K, ×2, 17.87, +9.3
K K K K K Ag K Ag K K K Ag, ×2, 17.67, +16.4
Ag K K K Ag K K K Ag K K K, P-1, ×1, 17.72, +7.6
Ag K K K K K Ag K Ag K K K, P-1, ×1, 17.42, +15.5
K K Ag K Ag K Ag K K K K K, ×2, 17.29, +16.7
K K K K K K K Ag Ag K K Ag, ×2, 17.57, +9.0
K Ag K K Ag K Ag K K K K K, ×2, 17.46, +11.4
K K K Ag K Ag K K K K K Ag, ×2, 17.61, +14.6
Ag K Ag K K K K K Ag K K K, ×2, 17.13, +13.2
K K K K K K K K Ag Ag K Ag, ×2, 17.87, +11.9
K K K K K Ag Ag K Ag K K K, ×2, 17.53, +15.5
K K K K K K K K Ag K Ag Ag, ×2, 17.46, +11.4
K K K K K Ag K K K Ag K Ag, ×2, 18.07, +15.9
K K K K Ag Ag K K Ag K K K, ×2, 17.59, +5.9
K K K Ag K K K K Ag K K Ag, ×2, 17.63, +11.2
K K Ag K K K K K Ag K K Ag, ×2, 17.69, +15.2
K K K K K Ag K Ag Ag K K K, ×2, 17.55, +15.4
Ag Ag K K K K K K K K K Ag, ×2, 17.56, +6.2
K Ag K K K K Ag Ag K K K K, P-1, ×1, 17.41, +14.9
K Ag K K Ag K K Ag K K K K, P-1, ×1, 17.82, +14.1
K K Ag K K Ag K K K K K Ag, ×2, 17.57, +18.4
K K K K K K Ag K Ag K K Ag, ×2, 17.59, +16.2
K K K K K Ag K K Ag K Ag K, ×2, 17.41, +18.2
K K K K Ag K K K Ag K K Ag, ×2, 17.79, +9.5
K Ag K K K K K K Ag K K Ag, ×2, 17.94, +11.1
K K K Ag K Ag K K Ag K K K, ×2, 17.57, +13.0
K Ag K K Ag K K K K K Ag K, ×2, 17.64, +18.1
K Ag K K K Ag K K K K K Ag, ×2, 17.83, +17.8
K K K K Ag Ag K K K K K Ag, ×2, 17.71, +8.8
K K K K K Ag K K Ag Ag K K, ×2, 17.61, +16.6
K K K K K Ag Ag K K K K Ag, ×2, 17.60, +16.4
K K K Ag K K Ag K Ag K K K, ×2, 17.31, +14.7
K Ag K K K K K K Ag K Ag K, ×2, 17.37, +18.4
K K K Ag Ag K K K Ag K K K, ×2, 17.80, +8.4
K K K K Ag K K K Ag K Ag K, ×2, 17.32, +12.9
K Ag K Ag K K K K Ag K K K, ×2, 17.66, +14.5
K K Ag K K K K Ag Ag K K K, ×2, 17.64, +12.6
K K K K K K Ag K Ag K Ag K, ×2, 17.28, +16.7
K K K K K Ag Ag K K K Ag K, ×2, 17.73, +17.8
K K Ag K K Ag K Ag K K K K, ×2, 17.57, +18.0
K K K K Ag K K K Ag Ag K K, ×2, 17.34, +10.5
K K K K Ag K Ag K K K K Ag, ×2, 17.43, +14.2
K Ag K Ag K Ag K K K K K K, ×2, 17.68, +13.4
K K K K K K Ag K Ag Ag K K, ×2, 17.66, +12.3
K K K K Ag Ag K K K K Ag K, ×2, 17.64, +14.7
K Ag K K K K Ag K K K K Ag, ×2, 17.67, +18.1
K K K Ag Ag Ag K K K K K K, P-1, ×1, 17.58, +0.8
K Ag K K K K K K Ag Ag K K, ×2, 17.82, +13.7
K K K Ag K K K K K K Ag Ag, ×2, 17.43, +17.1
K K K Ag K Ag Ag K K K K K, P-1, ×1, 17.62, +9.2
K Ag K K Ag K K K K K K Ag, ×2, 17.70, +9.2
K Ag K K K K K Ag Ag K K K, ×2, 17.82, +9.2
K K Ag Ag K K K K Ag K K K, ×2, 17.24, +17.0
K K Ag K K K K K Ag K Ag K, ×2, 17.28, +16.7
K K K K K K Ag Ag Ag K K K, ×2, 17.41, +14.0
K K K K Ag K K Ag Ag K K K, ×2, 17.35, +7.4
Ag K K K K Ag K K K K K Ag, ×2, 17.80, +9.2
K K Ag K Ag K K K K K K Ag, ×2, 17.47, +14.5
Ag K K K K K K K Ag K K Ag, ×2, 17.51, +7.2
K K Ag K K K K K Ag Ag K K, ×2, 17.41, +14.0
K K K K Ag Ag K Ag K K K K, ×2, 17.69, +8.2
K K K K K Ag Ag Ag K K K K, ×2, 17.85, +14.7
K K K K K K K Ag K K Ag Ag, ×2, 17.50, +14.4
K K Ag K K K Ag K K K K Ag, ×2, 17.45, +17.5
K K K Ag K K K Ag K K K Ag, ×2, 17.62, +11.1
K K Ag Ag K Ag K K K K K K, ×2, 17.53, +15.9
K Ag Ag K K K K K K K K Ag, ×2, 17.50, +14.8

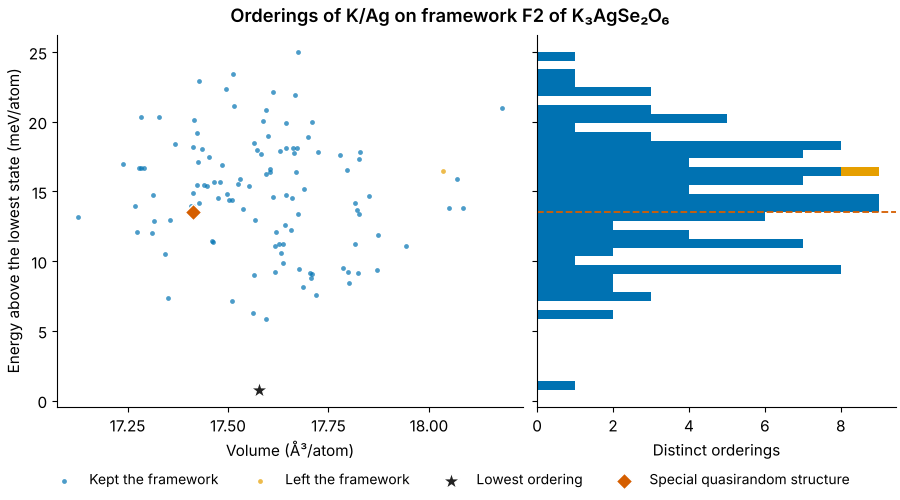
The 115 distinct orderings of K/Ag in the 36-atom cell of framework F2 lie from +0.8 to +25.0 meV/atom once relaxed. The special quasirandom structure lies at +13.5. The mean over all arrangements is +14.8. In 1 the atoms left the framework.
